# Powder patterns and thermal motion: Ga3CoCl6, polymorph S1

DFT here is VASP in r²SCAN+rVV10.

The nominal charges in Ga3CoCl6 are Ga +1, Co +3 and Cl -1.

The phonons here are calculated in the learned interatomic potential that was used for the structure search.

A powder pattern is how a laboratory would recognise the phase. The lines' places follow from the cell by Bragg's law, λ = 2d sin θ, and their strengths from the structure factor F = Σ f·exp(−2π² g·U·g)·exp(2πi g·r), summed over the atoms. Here g is the reciprocal vector of length 1/d, r an atom's place, U its tensor of mean square displacements, and f its scattering strength. For X-rays f starts at the atomic number and falls with sin θ/λ, and for neutrons it's a fixed length, which doesn't grow with the atomic number. Both come from standard tables for neutral, natural atoms. The wavelength is set to λ = 1.5406 Å (copper Kα₁) throughout.

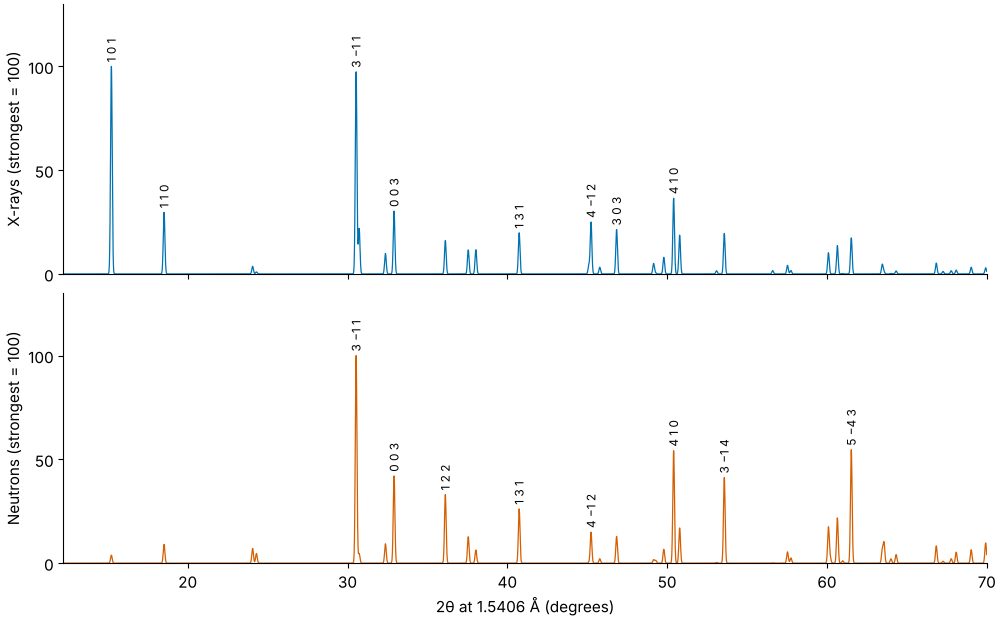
The calculated powder pattern of S1, for X-rays (top) and neutrons (bottom). Lines are given a full width of 0.12°, and some strong peaks are labelled, in the conventional cell of S1, by the reflection that adds the most at their top.

## Polymorph S1

DFT's static cell, in R3, has a = 9.523, b = 9.523 and c = 8.105 Å, with α = 90.0°, β = 90.0° and γ = 120.0°. The thermal strain comes from the learned potential's phonons in twelve strained cells. To first order it is the elastic compliance times Σ E·γ/V, where E is a mode's energy with its zero-point part, γ its Grüneisen tensor and V the volume. At 300 K that gives 0.51%, 0.51% and 0.65% along a, b and c. The cell then has a = 9.572, b = 9.572 and c = 8.157 Å, with α = 90.0°, β = 90.0° and γ = 120.0°, which is 1.7% larger in volume. The fractional coordinates are left as DFT's.

### Thermal motion

An atom of mass m has U = Σ E·e·e*/(m·ω²), averaged over the mesh's wave vectors and summed over the branches, where E is a mode's energy with its zero-point part and e the atom's part of its eigenvector. These come from the learned potential's harmonic phonons, on a mesh of 12×12×12. A finite mesh misses a little of the longest waves' motion. At 300 K the distinct sites have the following, in Å², with B = 8π²U for the mean.

| Element and Wyckoff letter | x | y | z | Least U | Middle | Greatest | Mean U | B |
| --- | --- | --- | --- | --- | --- | --- | --- | --- |
| Cl b | 0.7796 | 0.9783 | 0.7100 | 0.0103 | 0.0106 | 0.0209 | 0.0139 | 1.10 |
| Cl b | 0.8294 | 0.7854 | 0.3343 | 0.0084 | 0.0109 | 0.0192 | 0.0129 | 1.02 |
| Co a | 0.0000 | 0.0000 | 0.1625 | 0.0068 | 0.0068 | 0.0068 | 0.0068 | 0.54 |
| Ga b | 0.8306 | 0.5458 | 0.3274 | 0.0069 | 0.0117 | 0.0128 | 0.0105 | 0.83 |

| T (K) | Mean U of Cl | Mean U of Co | Mean U of Ga |
| --- | --- | --- | --- |
| 0 | 0.0032 | 0.0015 | 0.0020 |
| 100 | 0.0053 | 0.0028 | 0.0039 |
| 200 | 0.0092 | 0.0047 | 0.0071 |
| 300 | 0.0134 | 0.0068 | 0.0105 |
| 400 | 0.0176 | 0.0089 | 0.0138 |
| 600 | 0.0262 | 0.0132 | 0.0207 |
| 900 | 0.0392 | 0.0198 | 0.0309 |

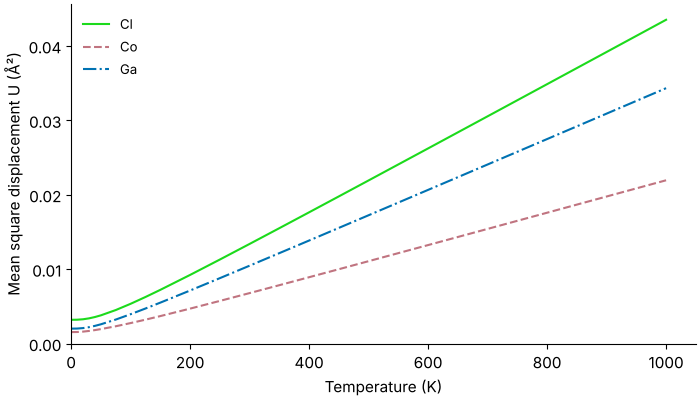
The harmonic mean square displacement along one direction in S1, averaged over directions and over each element's atoms. What remains at 0 K is zero-point motion.

### The strongest X-ray line, worked through

For 1 0 1, d = 5.8143 Å, so 2θ = 15.23° and sin θ/λ = 0.0860 per Å. Each element's sum is over its atoms in the calculated cell of 10, and holds their phases and thermal factors.

| Element | f (electrons) | Sum, real part | Imaginary part |
| --- | --- | --- | --- |
| Cl | 15.65 | −0.960 | 0.049 |
| Co | 25.25 | 0.520 | 0.849 |
| Ga | 29.21 | 1.697 | 0.118 |

Adding f times each sum gives |F| = 54.1 electrons. The line's strength is |F|² times the number of equivalent reflections, 6, times the Lorentz and polarisation factor (1 + cos²2θ)/(sin²θ·cos θ) = 111.0. Neutrons have the same form without the factor 1 + cos²2θ.

### Lines

From 2θ = 3.1° to 70°, 59 distinct reflections reach 1% of the strongest for X-rays or for neutrons. Reflections that overlap are listed apart.

| h k l | d (Å) | 2θ (°) | Equivalents | X-ray F (electrons) | X-ray strength (strongest = 100) | Neutron F (fm) | Neutron strength (strongest = 100) |
| --- | --- | --- | --- | --- | --- | --- | --- |
| 1 0 1 | 5.8143 | 15.23 | 6 | 54.1 | 100.0 | 5.6 | 4.6 |
| 1 1 0 | 4.7861 | 18.52 | 6 | 36.1 | 29.7 | 10.5 | 10.7 |
| 0 2 1 | 3.6952 | 24.06 | 6 | 16.6 | 3.7 | 12.0 | 8.4 |
| 0 1 2 | 3.6597 | 24.30 | 6 | 8.7 | 1.0 | 9.8 | 5.6 |
| 3 −1 1 | 2.9249 | 30.54 | 6 | 103.7 | 86.0 | 51.8 | 100.0 |
| 2 1 1 | 2.9249 | 30.54 | 6 | 37.6 | 11.3 | 22.5 | 18.9 |
| 2 0 2 | 2.9072 | 30.73 | 6 | 52.6 | 21.9 | 12.1 | 5.4 |
| 3 0 0 | 2.7632 | 32.37 | 6 | 37.3 | 9.8 | 18.2 | 11.1 |
| 0 0 3 | 2.7191 | 32.91 | 2 | 115.5 | 30.3 | 68.1 | 50.0 |
| 3 −2 2 | 2.4847 | 36.12 | 6 | 47.6 | 12.6 | 9.8 | 2.6 |
| 1 2 2 | 2.4847 | 36.12 | 6 | 24.9 | 3.5 | 36.6 | 36.6 |
| 2 2 0 | 2.3930 | 37.55 | 6 | 47.6 | 11.6 | 24.4 | 15.1 |
| 2 −1 3 | 2.3642 | 38.03 | 6 | 39.5 | 7.8 | 15.2 | 5.7 |
| 1 1 3 | 2.3642 | 38.03 | 6 | 28.1 | 3.9 | 8.6 | 1.8 |
| 4 −3 1 | 2.2129 | 40.74 | 6 | 29.3 | 3.7 | 8.7 | 1.7 |
| 1 3 1 | 2.2129 | 40.74 | 6 | 61.6 | 16.2 | 36.6 | 29.4 |
| 4 0 1 | 2.0086 | 45.10 | 6 | 34.1 | 3.9 | 5.2 | 0.5 |
| 4 −1 2 | 2.0029 | 45.24 | 6 | 84.1 | 23.8 | 30.8 | 17.3 |
| 3 1 2 | 2.0029 | 45.24 | 6 | 18.0 | 1.1 | 5.0 | 0.5 |
| 1 0 4 | 1.9803 | 45.78 | 6 | 31.4 | 3.2 | 11.9 | 2.5 |
| 3 0 3 | 1.9381 | 46.84 | 6 | 59.4 | 11.0 | 23.5 | 9.5 |
| 0 3 3 | 1.9381 | 46.84 | 6 | 57.9 | 10.4 | 18.4 | 5.8 |
| 5 −2 1 | 1.8521 | 49.15 | 6 | 29.4 | 2.4 | 9.7 | 1.5 |
| 3 2 1 | 1.8521 | 49.15 | 6 | 30.9 | 2.7 | 5.5 | 0.5 |
| 0 4 2 | 1.8476 | 49.28 | 6 | 13.2 | 0.5 | 10.0 | 1.6 |
| 0 2 4 | 1.8298 | 49.79 | 6 | 54.4 | 8.0 | 22.6 | 7.9 |
| 4 1 0 | 1.8090 | 50.41 | 6 | 117.3 | 36.2 | 65.0 | 64.2 |
| 4 −2 3 | 1.7964 | 50.78 | 6 | 63.5 | 10.5 | 31.7 | 15.1 |
| 2 2 3 | 1.7964 | 50.78 | 6 | 56.4 | 8.2 | 18.3 | 5.0 |
| 5 −3 2 | 1.7236 | 53.09 | 6 | 21.3 | 1.1 | 1.2 | 0.0 |
| 3 −1 4 | 1.7092 | 53.58 | 6 | 62.7 | 9.0 | 48.0 | 31.6 |
| 2 1 4 | 1.7092 | 53.58 | 6 | 67.7 | 10.5 | 35.5 | 17.4 |
| 0 5 1 | 1.6247 | 56.60 | 6 | 28.4 | 1.6 | 3.9 | 0.2 |
| 0 1 5 | 1.6008 | 57.53 | 6 | 46.1 | 4.1 | 23.0 | 6.5 |
| 3 3 0 | 1.5954 | 57.74 | 6 | 29.4 | 1.7 | 15.6 | 3.0 |
| 6 −4 1 | 1.5385 | 60.09 | 6 | 44.9 | 3.6 | 12.8 | 1.9 |
| 2 4 1 | 1.5385 | 60.09 | 6 | 61.4 | 6.7 | 40.3 | 18.7 |
| 5 0 2 | 1.5359 | 60.20 | 6 | 5.6 | 0.1 | 16.6 | 3.1 |
| 4 −3 4 | 1.5257 | 60.65 | 6 | 9.1 | 0.1 | 9.9 | 1.1 |
| 1 3 4 | 1.5257 | 60.65 | 6 | 88.3 | 13.5 | 46.8 | 24.8 |
| 2 0 5 | 1.5181 | 60.98 | 6 | 11.3 | 0.2 | 11.0 | 1.4 |
| 5 −4 3 | 1.5061 | 61.52 | 6 | 66.3 | 7.4 | 53.5 | 31.8 |
| 4 1 3 | 1.5061 | 61.52 | 6 | 66.3 | 7.4 | 53.3 | 31.5 |
| 1 4 3 | 1.5061 | 61.52 | 6 | 32.0 | 1.7 | 11.9 | 1.6 |
| 6 −1 1 | 1.4647 | 63.46 | 6 | 32.6 | 1.7 | 25.5 | 6.9 |
| 5 1 1 | 1.4647 | 63.46 | 6 | 43.6 | 3.0 | 7.2 | 0.5 |
| 6 −2 2 | 1.4624 | 63.57 | 6 | 10.3 | 0.2 | 28.6 | 8.6 |
| 4 2 2 | 1.4624 | 63.57 | 6 | 23.4 | 0.9 | 16.4 | 2.9 |
| 4 0 4 | 1.4536 | 64.00 | 6 | 12.9 | 0.3 | 15.5 | 2.5 |
| 1 2 5 | 1.4471 | 64.33 | 6 | 30.4 | 1.4 | 20.0 | 4.2 |
| 6 −5 2 | 1.3986 | 66.84 | 6 | 18.0 | 0.5 | 15.8 | 2.5 |
| 1 5 2 | 1.3986 | 66.84 | 6 | 58.5 | 4.8 | 27.5 | 7.4 |
| 5 −2 4 | 1.3909 | 67.26 | 6 | 23.9 | 0.8 | 10.3 | 1.0 |
| 6 0 0 | 1.3816 | 67.77 | 6 | 33.8 | 1.6 | 16.3 | 2.6 |
| 6 −3 3 | 1.3760 | 68.09 | 6 | 23.7 | 0.8 | 16.5 | 2.6 |
| 3 3 3 | 1.3760 | 68.09 | 6 | 28.1 | 1.1 | 19.5 | 3.7 |
| 0 0 6 | 1.3596 | 69.02 | 2 | 85.8 | 3.2 | 49.4 | 7.7 |
| 7 −3 1 | 1.3442 | 69.93 | 6 | 38.3 | 1.9 | 32.0 | 9.5 |
| 4 3 1 | 1.3442 | 69.93 | 6 | 29.3 | 1.1 | 15.0 | 2.1 |

## Limits

Texture, absorption, anomalous scattering and diffuse scattering are left out. No separate long-range electric term is added to the phonons, so the splitting of longitudinal from transverse optical modes is missing at Γ and rough near it. Fluorescence from Co would raise the background at this wavelength (copper Kα₁).
